# Local structure and the atoms' vibrations: Pd2SCl6, polymorph S2

The nominal charges in Pd2SCl6 are Pd +4, S -2 and Cl -1.

The phonons here are calculated in the learned interatomic potential that was used for the structure search.

Total scattering and X-ray absorption fine structure see distances between atoms, blurred by vibration. Neighbours tend to move together, so the blur is less than their separate motions would give. For two atoms joined by the unit vector d, the mean square relative displacement is σ² = d·U₁·d + d·U₂·d − 2⟨(d·u₁)(d·u₂)⟩, where U is an atom's own mean square displacement and the last term is summed over all the phonons with their phases.

## Polymorph S2

The phonons are the learned potential's, from a supercell of 1674 atoms and a mesh of 10×10×10 wave vectors. Distances are those of its static structure, with no thermal expansion.

### Near contacts

Each row is a set of contacts that symmetry makes equal, in the first shell of its two elements. Two elements are listed if their shortest distance is within 1.25 times the larger of their nearest-neighbour distances. A shell ends at the widest gap in their distances that begins within 1.35 times the shortest. σ² is in Å². The last column is the share of the two atoms' separate motion at 300 K that their moving together removes.

| Pair | Length (Å) | In the primitive cell | σ² at 20 K | σ² at 100 K | σ² at 200 K | σ² at 300 K | σ² at 450 K | σ² at 600 K | Correlation |
| --- | --- | --- | --- | --- | --- | --- | --- | --- | --- |
| S–Cl | 2.009 | 2 | 0.0020 | 0.0020 | 0.0021 | 0.0024 | 0.0030 | 0.0037 | 97% |
| S–Cl | 2.015 | 2 | 0.0020 | 0.0020 | 0.0021 | 0.0024 | 0.0030 | 0.0038 | 96% |
| Pd–S | 2.217 | 2 | 0.0020 | 0.0021 | 0.0025 | 0.0031 | 0.0042 | 0.0054 | 94% |
| Pd–Cl | 2.280 | 2 | 0.0018 | 0.0018 | 0.0022 | 0.0027 | 0.0037 | 0.0047 | 94% |
| Pd–Cl | 2.301 | 2 | 0.0020 | 0.0021 | 0.0025 | 0.0032 | 0.0044 | 0.0057 | 92% |
| Pd–Cl | 2.303 | 2 | 0.0020 | 0.0021 | 0.0025 | 0.0032 | 0.0045 | 0.0057 | 93% |
| Pd–Cl | 2.304 | 2 | 0.0020 | 0.0021 | 0.0026 | 0.0033 | 0.0046 | 0.0060 | 93% |
| Pd–Cl | 2.309 | 2 | 0.0021 | 0.0021 | 0.0026 | 0.0034 | 0.0047 | 0.0060 | 92% |
| Pd–Cl | 2.326 | 2 | 0.0020 | 0.0022 | 0.0027 | 0.0035 | 0.0048 | 0.0062 | 92% |
| Pd–Cl | 2.351 | 2 | 0.0022 | 0.0023 | 0.0030 | 0.0039 | 0.0055 | 0.0071 | 93% |

Where a shell is narrow, a measurement sees its thermal σ² and the static variance of its lengths added together. By kind, and split at any gap of over 0.2 Å, these are:

| Pair | Contacts in the primitive cell | Mean length (Å) | Static variance (Å²) | Thermal σ² at 20 K (Å²) | At 300 K | Range of lengths (Å) | Range of σ² at 300 K |
| --- | --- | --- | --- | --- | --- | --- | --- |
| S–Cl | 4 | 2.012 | 0.0000 | 0.0020 | 0.0024 | 2.009 to 2.015 | 0.0024 to 0.0024 |
| Pd–S | 2 | 2.217 | 0.0000 | 0.0020 | 0.0031 | 2.217 to 2.217 | 0.0031 to 0.0031 |
| Pd–Cl | 14 | 2.311 | 0.0004 | 0.0020 | 0.0033 | 2.280 to 2.351 | 0.0027 to 0.0039 |

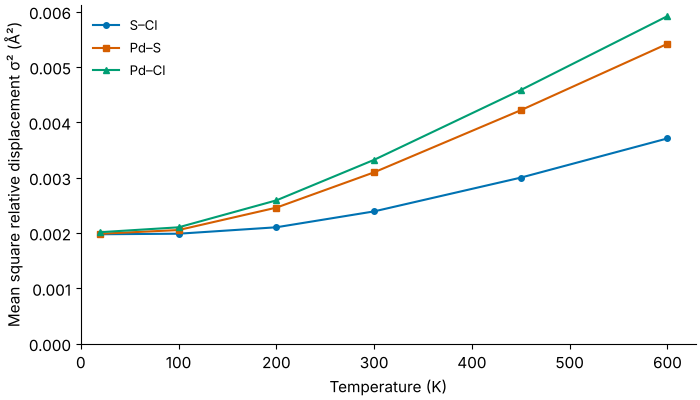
The mean σ² of each kind of near contact in S2. A stiff bond has a small value that rises slowly.

### Pair distribution

Every pair within 13.5 Å adds a Gaussian of variance σ² at its distance. With ρᵢⱼ(r) the pairs of two elements per Å and per atom, each counted from both of its atoms, ρ the atoms per Å³ and w an element's weight, G(r) = Σ wᵢ·wⱼ·ρᵢⱼ(r)/(⟨w⟩²·r) − 4πr·ρ. Here ρ = 1/24.563. For X-rays w is taken as the atomic number, and for neutrons it is the natural element's scattering length in pymatgen's table. At 300 K, in 1/Å²:

| r (Å) | X-rays | neutrons |
| --- | --- | --- |
| 1.20 | −0.61 | −0.61 |
| 1.30 | −0.67 | −0.67 |
| 1.40 | −0.72 | −0.72 |
| 1.50 | −0.77 | −0.77 |
| 1.60 | −0.82 | −0.82 |
| 1.70 | −0.87 | −0.87 |
| 1.80 | −0.92 | −0.92 |
| 1.90 | −0.90 | −0.91 |
| 2.00 | −0.14 | −0.28 |
| 2.10 | −0.78 | −0.90 |
| 2.20 | 1.07 | −0.17 |
| 2.30 | 5.46 | 2.76 |
| 2.40 | 0.80 | 0.02 |
| 2.50 | −1.21 | −1.23 |
| 2.60 | −1.32 | −1.31 |
| 2.70 | −1.33 | −1.32 |
| 2.80 | −1.30 | −1.26 |
| 2.90 | −1.21 | −1.13 |
| 3.00 | −0.96 | −0.66 |
| 3.10 | −0.27 | 0.52 |
| 3.20 | 0.58 | 1.77 |
| 3.30 | 1.03 | 2.24 |
| 3.40 | 1.33 | 1.92 |
| 3.50 | 1.69 | 1.34 |
| 3.60 | 2.01 | 0.94 |
| 3.70 | 1.68 | 0.63 |
| 3.80 | 0.31 | 0.22 |
| 3.90 | −0.67 | −0.13 |
| 4.00 | −0.93 | −0.35 |
| 4.10 | −0.98 | −0.48 |
| 4.20 | −0.95 | −0.53 |
| 4.30 | −0.88 | −0.51 |
| 4.40 | −0.75 | −0.41 |
| 4.50 | −0.55 | 0.01 |
| 4.60 | −0.47 | 0.59 |
| 4.70 | −0.82 | −0.09 |
| 4.80 | −0.84 | −0.45 |
| 4.90 | −0.54 | −0.38 |
| 5.00 | −0.18 | −0.22 |
| 5.10 | 0.14 | −0.06 |
| 5.20 | 0.31 | 0.04 |
| 5.30 | 0.34 | 0.02 |
| 5.40 | 0.33 | −0.07 |
| 5.50 | 0.41 | −0.10 |
| 5.60 | 0.57 | −0.04 |
| 5.70 | 0.43 | −0.09 |
| 5.80 | −0.16 | −0.37 |
| 5.90 | −0.73 | −0.60 |
| 6.00 | −0.87 | −0.61 |
| 6.10 | −0.62 | −0.46 |
| 6.20 | −0.30 | −0.21 |
| 6.30 | −0.11 | −0.02 |
| 6.40 | 0.03 | 0.06 |
| 6.50 | 0.22 | 0.12 |
| 6.60 | 0.38 | 0.24 |
| 6.70 | 0.41 | 0.36 |
| 6.80 | 0.32 | 0.41 |
| 6.90 | 0.17 | 0.40 |
| 7.00 | 0.06 | 0.38 |
| 7.10 | 0.07 | 0.40 |
| 7.20 | 0.23 | 0.46 |
| 7.30 | 0.44 | 0.50 |
| 7.40 | 0.43 | 0.39 |
| 7.50 | 0.13 | 0.12 |
| 7.60 | −0.15 | −0.14 |
| 7.70 | −0.23 | −0.27 |
| 7.80 | −0.21 | −0.28 |
| 7.90 | −0.22 | −0.25 |
| 8.00 | −0.27 | −0.22 |

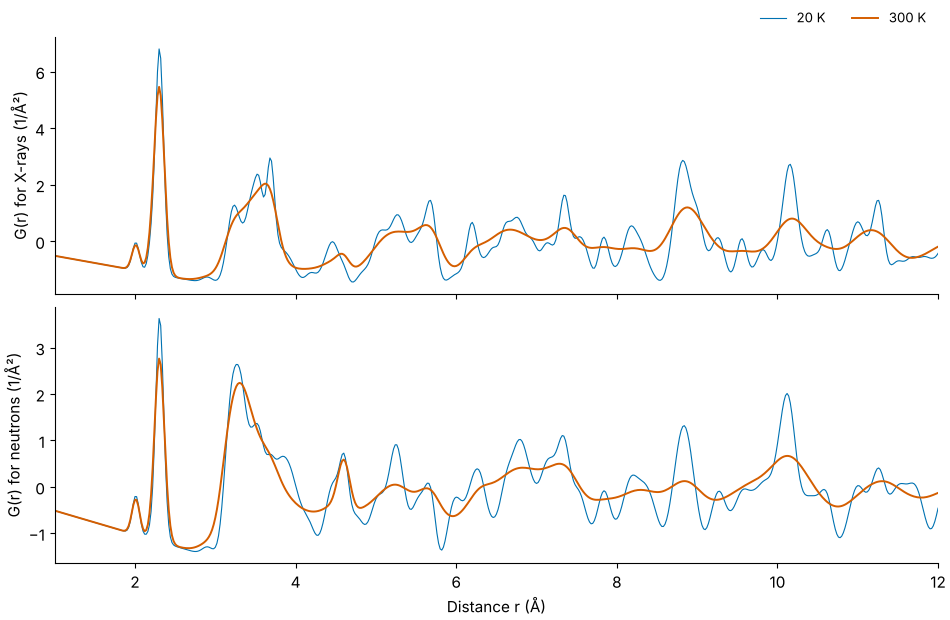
The reduced pair distribution function of S2 at 20 and 300 K, weighted for X-rays and for neutrons. The peaks' widths come from harmonic vibration alone, with no instrument's blur.

### Kinetic energies and isotopes

An atom's kinetic energy K is half of its share of every mode's energy, and its mean force constant is its mass times its mean square angular frequency. K exceeds the classical 3kT/2 by an amount that, when hot, goes as the force constant over the mass, so among one element's sites the stiffest draws the heavy isotopes most. Modes too soft to count elsewhere are given their classical energy here. For a nominal isotope one unit heavier than the element's mean mass m, whether or not it has one, ln β = (K/kT − 3/2)/(m + 1), to first order in the mass. For the first site below at 300 K that is (48.304/25.852 − 1.5)/(32.06 + 1) = 11.15×10⁻³. Between two phases at equilibrium the difference of their 1000 ln β is the vibrational part of the fractionation, per thousand. In the heaviest elements the nucleus's size matters more.

| Element | Atoms | Nearest neighbour (Å) | K at 20 K (meV) | K at 300 K | K at 600 K | Force constant (N/m) | 1000 ln β at 300 K | At 600 K |
| --- | --- | --- | --- | --- | --- | --- | --- | --- |
| S | 2 | 2.009 | 30.774 | 48.304 | 82.592 | 261 | 11.15 | 2.95 |
| Cl | 2 | 2.009 | 15.559 | 42.382 | 79.454 | 109 | 3.83 | 1.01 |
| Cl | 2 | 2.280 | 15.873 | 41.732 | 79.073 | 86 | 3.13 | 0.80 |
| Cl | 2 | 2.015 | 15.997 | 42.458 | 79.491 | 111 | 3.91 | 1.03 |
| Cl | 2 | 2.304 | 20.748 | 43.042 | 79.740 | 124 | 4.53 | 1.16 |
| Cl | 2 | 2.301 | 20.391 | 42.934 | 79.684 | 121 | 4.41 | 1.13 |
| Cl | 2 | 2.303 | 20.368 | 43.074 | 79.760 | 125 | 4.56 | 1.17 |
| Pd | 2 | 2.217 | 15.257 | 41.632 | 79.022 | 250 | 1.03 | 0.26 |
| Pd | 1 | 2.303 | 15.200 | 41.563 | 78.984 | 243 | 1.00 | 0.26 |
| Pd | 1 | 2.301 | 15.040 | 41.541 | 78.973 | 241 | 1.00 | 0.26 |

## Limits

As a test, six supercells were drawn from the harmonic phonons' own distribution of displacements, with zero-point motion. This is the rms force that the harmonic constants miss in them, as a share of the whole, at the first of 100, 300 and 600 K where it passes 40%. The test's supercell is smaller than the phonons', and has harmonic constants of its own. A large share need not shift an element's mean frequency much.

| T (K) | All atoms of S2 | S | Cl | Pd |
| --- | --- | --- | --- | --- |
| 300 | 40% | 46% | 46% | 21% |

The motion is harmonic, so the peaks are symmetric. These values have no error bar of their own. In S2 40% of the rms force at 300 K isn't harmonic, so its values at that temperature and above are rough. No separate long-range electric term is added to the phonons, so the splitting of longitudinal from transverse optical modes is missing at Γ and rough near it.
